# Inelastic neutron scattering: BaTi4Ge8, polymorph S4

BaTi4Ge8 is treated as an alloy, with no charges.

The phonons here are calculated in the learned interatomic potential that was used for the structure search.

A neutron that creates a phonon loses that phonon's energy, so the scattering at each momentum transfer Q maps the spectrum. For one mode of angular frequency ω and eigenvector e, the strength is |Σ b·exp(−Q·U·Q/2)·(Q·e)/√m|²·(n + 1)·ħ/(2ω). Σ runs over the primitive cell's N atoms, b is the natural element's coherent scattering length in pymatgen's table, U the atom's mean square displacement, m its mass and n the mode's occupation. The dynamical matrix is taken at Q with the atoms' positions in its phases, so e already holds the phase factor through which the atoms interfere. S(Q, E) is the sum of the strengths in an energy bin, averaged over the directions of Q, and divided by N and by the bin's width. Modes under 0.1 THz are left out.

## Polymorph S4

The phonons are the learned potential's, from a supercell of 2184 atoms. In each of 40 shells of Q, 0.25 1/Å thick, 100 vectors were drawn at random. The table gives S(Q, E) in thousandths of fm² per meV and atom, averaged over ranges of Q in 1/Å. Empty rows are skipped. Below the optical modes the scattering comes from few of the vectors, and is the least sure. Warming fills the low modes, but its thermal factor also weakens every one-phonon line, so the warm spectrum can lie under the cold one at high energies.

| Energy (meV) | 20 K, Q 0 to 2 | 20 K, Q 2 to 4 | 20 K, Q 4 to 6 | 20 K, Q 6 to 8 | 20 K, Q 8 to 10 | 300 K, Q 2 to 10 |
| --- | --- | --- | --- | --- | --- | --- |
| 0.0 to 1.0 | 0.0 | 0.0 | 0.1 | 39.4 | 1.2 | 105.6 |
| 1.0 to 2.0 | 0.2 | 2.4 | 6.2 | 14.0 | 8.2 | 60.5 |
| 2.0 to 3.0 | 1.0 | 9.5 | 18.2 | 49.1 | 67.7 | 182.5 |
| 3.0 to 4.0 | 3.0 | 29.8 | 65.0 | 133.8 | 212.0 | 384.9 |
| 4.0 to 5.1 | 1.4 | 18.8 | 35.9 | 71.9 | 112.4 | 197.5 |
| 5.1 to 6.1 | 0.9 | 12.4 | 22.4 | 55.6 | 85.0 | 147.2 |
| 6.1 to 7.1 | 1.3 | 16.5 | 36.4 | 64.0 | 117.8 | 163.9 |
| 7.1 to 8.1 | 2.3 | 23.7 | 54.4 | 105.7 | 171.8 | 224.3 |
| 8.1 to 9.1 | 2.7 | 33.9 | 73.9 | 142.2 | 223.5 | 266.0 |
| 9.1 to 10.1 | 3.6 | 39.3 | 94.3 | 171.4 | 276.8 | 310.0 |
| 10.1 to 11.1 | 3.2 | 34.7 | 85.1 | 148.1 | 240.8 | 260.9 |
| 11.1 to 12.1 | 4.1 | 41.6 | 107.1 | 190.7 | 315.9 | 319.0 |
| 12.1 to 13.2 | 4.6 | 40.1 | 99.2 | 186.7 | 285.3 | 283.3 |
| 13.2 to 14.2 | 4.5 | 42.2 | 107.2 | 195.3 | 288.3 | 282.6 |
| 14.2 to 15.2 | 4.2 | 38.0 | 98.8 | 169.0 | 274.4 | 245.6 |
| 15.2 to 16.2 | 5.3 | 36.3 | 89.4 | 168.9 | 256.7 | 221.5 |
| 16.2 to 17.2 | 5.3 | 36.6 | 94.5 | 172.4 | 261.2 | 220.3 |
| 17.2 to 18.2 | 6.3 | 37.7 | 103.8 | 191.3 | 308.3 | 240.8 |
| 18.2 to 19.2 | 5.5 | 38.8 | 103.6 | 194.8 | 290.4 | 229.4 |
| 19.2 to 20.2 | 3.2 | 19.1 | 53.6 | 91.2 | 149.2 | 111.7 |
| 20.2 to 21.2 | 2.2 | 13.1 | 33.2 | 59.0 | 92.1 | 69.0 |
| 21.2 to 22.3 | 3.1 | 12.4 | 38.2 | 73.0 | 114.1 | 80.1 |
| 22.3 to 23.3 | 3.6 | 13.0 | 38.0 | 71.6 | 114.0 | 76.0 |
| 23.3 to 24.3 | 4.2 | 16.6 | 49.0 | 97.6 | 149.8 | 96.2 |
| 24.3 to 25.3 | 4.7 | 19.3 | 52.8 | 105.5 | 167.7 | 104.5 |
| 25.3 to 26.3 | 4.4 | 19.0 | 52.2 | 98.3 | 157.1 | 97.4 |
| 26.3 to 27.3 | 3.4 | 14.3 | 41.8 | 79.6 | 121.9 | 75.0 |
| 27.3 to 28.3 | 2.0 | 12.0 | 33.0 | 62.5 | 96.9 | 58.4 |
| 28.3 to 29.3 | 2.1 | 13.3 | 37.1 | 73.5 | 105.5 | 65.3 |
| 29.3 to 30.3 | 1.9 | 15.1 | 39.7 | 74.1 | 116.9 | 69.2 |
| 30.3 to 31.4 | 1.5 | 13.8 | 39.5 | 69.8 | 103.0 | 62.8 |
| 31.4 to 32.4 | 0.9 | 9.8 | 24.9 | 45.9 | 74.4 | 42.0 |
| 32.4 to 33.4 | 0.7 | 9.7 | 23.9 | 46.5 | 72.9 | 40.9 |
| 33.4 to 34.4 | 1.0 | 11.5 | 29.9 | 56.2 | 87.1 | 48.7 |
| 34.4 to 35.4 | 0.9 | 9.1 | 25.2 | 47.7 | 73.7 | 40.0 |
| 35.4 to 36.4 | 0.2 | 2.2 | 6.9 | 12.8 | 18.2 | 10.4 |
| 36.4 to 37.4 | 0.6 | 4.8 | 13.1 | 25.7 | 37.2 | 20.0 |
| 37.4 to 38.4 | 0.1 | 0.7 | 2.8 | 4.9 | 7.5 | 3.9 |
| 38.4 to 39.5 | 0.1 | 0.5 | 1.5 | 3.1 | 4.1 | 2.2 |

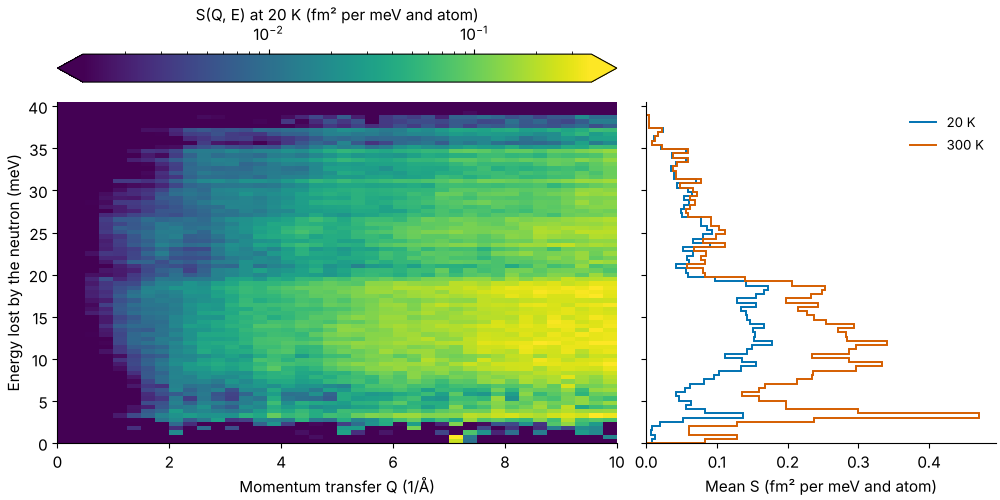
The coherent one-phonon scattering by a powder of S4 at 20 K (left, on a logarithmic scale), and its mean over Q from 2 to 10 1/Å at two temperatures (right). The speckle comes from sampling 100 vectors in each shell of Q.

These are the peaks of the mean spectrum at 20 K. A peak is a bin, 0.51 meV wide, that stands over three combined standard errors above the dip between it and any higher one. The search starts after the first bin that lies wholly above 0.1 THz, and at most the ten highest are listed.

| Energy (meV) | THz | S (fm² per meV and atom) | Standard error of S over ten batches of directions |
| --- | --- | --- | --- |
| 3.3 | 0.79 | 0.1373 | ±0.0046 |
| 9.4 | 2.26 | 0.1548 | ±0.0025 |
| 11.9 | 2.87 | 0.1782 | ±0.0028 |
| 13.9 | 3.36 | 0.1659 | ±0.0035 |
| 16.4 | 3.97 | 0.1546 | ±0.0027 |
| 18.5 | 4.46 | 0.1726 | ±0.0026 |
| 22.5 | 5.44 | 0.0657 | ±0.0026 |
| 23.5 | 5.69 | 0.0907 | ±0.0023 |
| 25.0 | 6.05 | 0.0930 | ±0.0017 |
| 31.1 | 7.52 | 0.0699 | ±0.0013 |

## Limits

The bars cover the sampling alone. Incoherent scattering, absorption, scattering by several phonons and the modes' widths are left out, as is which Q and E an instrument can reach.
